# Bound pairs of defects: Mn2Cu2Sn2O9, polymorph F1

The nominal charges in Mn2Cu2Sn2O9 are Mn +4, Cu +1, Sn +4 and O -2.

Defects of opposite charge attract, and two antisites that undo each other can sit side by side. So the cheapest neutral exchanges or pairs of vacancies were put in one cell and relaxed, the first on its chosen site and the second on the nearest site of its kind. A vacancy near its own interstitial wasn't tried. Such a pair may heal, but where it doesn't it can be much cheaper than the two apart. Such a cell is neutral, but its dipole still meets its images. That is taken away as for two point charges, of the size that the two have when apart, in the static permittivity, and half of it joins the error bar, taken at their nominal charges if those are larger.

The supercell of 120 atoms, the settings of VASP's r²SCAN+rVV10+U, the formation energy and the crystal's chemical potentials are those of the native point defects. There the perfect cell's energy was −1363.0969 eV, and the band edges gave E_v = 5.815 eV and a gap of 1.26 eV.

## The Mn-on-Sn antisite with the Sn-on-Mn antisite

The two sites are 3.46 Å apart in the perfect crystal. VASP printed this energy after each step of the relaxation, in eV, and then these last iterations.

```
   1 F= -.13614236E+04 E0= -.13614236E+04  d E =-.459178E-36  mag=    31.9900
   1 F= -.13620217E+04 E0= -.13620217E+04  d E =-.136202E+04  mag=    30.0004
   2 F= -.13624244E+04 E0= -.13624244E+04  d E =-.136242E+04  mag=    29.9994
   3 F= -.13624976E+04 E0= -.13624976E+04  d E =-.136250E+04  mag=    29.9997
   4 F= -.13625551E+04 E0= -.13625551E+04  d E =-.136256E+04  mag=    30.0001
   5 F= -.13625656E+04 E0= -.13625656E+04  d E =-.136257E+04  mag=    29.9997
   6 F= -.13625723E+04 E0= -.13625723E+04  d E =-.136257E+04  mag=    30.0001
   7 F= -.13625743E+04 E0= -.13625743E+04  d E =-.136257E+04  mag=    30.0002
   8 F= -.13625758E+04 E0= -.13625758E+04  d E =-.136258E+04  mag=    30.0001
   9 F= -.13625698E+04 E0= -.13625698E+04  d E =-.136257E+04  mag=    30.0000
  10 F= -.13625762E+04 E0= -.13625762E+04  d E =-.136258E+04  mag=    30.0000
  11 F= -.13625753E+04 E0= -.13625753E+04  d E =-.136258E+04  mag=    29.9999
  12 F= -.13625760E+04 E0= -.13625760E+04  d E =-.136258E+04  mag=    30.0001
  13 F= -.13625741E+04 E0= -.13625741E+04  d E =-.136257E+04  mag=    29.9998
   1 F= -.13625763E+04 E0= -.13625763E+04  d E =-.837818E-21  mag=    30.0000

       N       E                     dE             d eps       ncg     rms          rms(c)
...
DAV:   5    -0.136257657468E+04    0.64145E-02   -0.87623E-02  3808   0.106E+00    0.399E-01
DAV:   6    -0.136257802847E+04   -0.14538E-02   -0.28088E-02  2600   0.422E-01    0.422E-01
DAV:   7    -0.136257711601E+04    0.91245E-03   -0.40235E-03  2976   0.172E-01    0.307E-01
DAV:   8    -0.136257637191E+04    0.74410E-03   -0.97285E-04  1744   0.153E-01    0.204E-01
DAV:   9    -0.136257621170E+04    0.16022E-03   -0.65812E-03  2696   0.212E-01    0.113E-01
DAV:  10    -0.136257625140E+04   -0.39710E-04   -0.13122E-03  1832   0.116E-01
   1 F= -.13625763E+04 E0= -.13625763E+04  d E =-.837818E-21  mag=    30.0000

  free  energy   TOTEN  =     -1362.57625140 eV
  energy  without entropy=    -1362.57625140  energy(sigma->0) =    -1362.57625140
```

With the other k-point the same atoms gave this.

```
   1 F= -.13624248E+04 E0= -.13624248E+04  d E =-.760949E-14  mag=    30.0002
```

Among the native defects, the two relaxed states gave these values.

| State | E_defect − E_perfect (eV) | Far atoms' constant (V) | E_corr (eV) | E_f against the pure elements, at E_F = 0 (eV) |
|---|---|---|---|---|
| Mn-on-Sn antisite at −1 | 17.896 | 0.092 | 0.230 | 0.24 |
| Sn-on-Mn antisite at +1 | −17.540 | −0.093 | 0.232 | 0.57 |

The pair's cell lies −1362.5763 − (−1363.0969) = 0.521 eV from the perfect one, and its largest force ended at 0.057 eV/Å. The relaxation and the second sampling of k took 66 min of wall time on 16 CPU cores. Far apart the two are cheapest at charges −1 and +1, where they cost (17.896) + (0.230) + (−17.540) + (0.232) = 0.819 eV, counting each one's difference and its correction. Two such point charges attract by 0.358 eV among their images and by 0.336 eV alone, so +0.022 eV is added to the pair's cell. Their binding energy is 0.819 − (0.543) = 0.28 ± 0.05 eV, where a positive value means that they attract. The error bar covers the k-points, the corrections and the three relaxations, and leaves out strain between images and the functional. An exchange adds and removes nothing, so the pair costs 0.54 eV under any conditions.

## The Cu-on-Sn antisite with the Sn-on-Cu antisite

The two sites are 2.99 Å apart in the perfect crystal. VASP printed this energy after each step of the relaxation, in eV, and then these last iterations.

```
   1 F= -.13601091E+04 E0= -.13601091E+04  d E =-.433605E-29  mag=    24.0000
   1 F= -.13601200E+04 E0= -.13601200E+04  d E =-.136012E+04  mag=    24.0000
   2 F= -.13615393E+04 E0= -.13615393E+04  d E =-.136154E+04  mag=    24.0000
   3 F= -.13615646E+04 E0= -.13615646E+04  d E =-.136156E+04  mag=    24.0000
   4 F= -.13617096E+04 E0= -.13617096E+04  d E =-.136171E+04  mag=    24.0000
   5 F= -.13617206E+04 E0= -.13617206E+04  d E =-.136172E+04  mag=    24.0000
   6 F= -.13617399E+04 E0= -.13617399E+04  d E =-.136174E+04  mag=    24.0000
   7 F= -.13617436E+04 E0= -.13617436E+04  d E =-.136174E+04  mag=    24.0000
   8 F= -.13617479E+04 E0= -.13617479E+04  d E =-.136175E+04  mag=    24.0000
   9 F= -.13616880E+04 E0= -.13616880E+04  d E =-.136169E+04  mag=    24.0000
  10 F= -.13617545E+04 E0= -.13617545E+04  d E =-.136175E+04  mag=    24.0000
  11 F= -.13617255E+04 E0= -.13617255E+04  d E =-.136173E+04  mag=    24.0000
  12 F= -.13617609E+04 E0= -.13617609E+04  d E =-.136176E+04  mag=    24.0000
  13 F= -.13617537E+04 E0= -.13617537E+04  d E =-.136175E+04  mag=    24.0000
  14 F= -.13617635E+04 E0= -.13617635E+04  d E =-.136176E+04  mag=    24.0000
  15 F= -.13616394E+04 E0= -.13616394E+04  d E =-.136164E+04  mag=    24.0000
  16 F= -.13617643E+04 E0= -.13617643E+04  d E =-.136176E+04  mag=    24.0000
  17 F= -.13617629E+04 E0= -.13617629E+04  d E =-.136176E+04  mag=    24.0000
  18 F= -.13617530E+04 E0= -.13617530E+04  d E =-.136175E+04  mag=    24.0000
  19 F= -.13617643E+04 E0= -.13617643E+04  d E =-.136176E+04  mag=    24.0000
   1 F= -.13617712E+04 E0= -.13617712E+04  d E =-.243370E-34  mag=    24.0000
   1 F= -.13580109E+04 E0= -.13580109E+04  d E =-.752102E-13  mag=    24.0000
   1 F= -.13612653E+04 E0= -.13612653E+04  d E =-.167264E-21  mag=    24.0000
   1 F= -.13613736E+04 E0= -.13613736E+04  d E =-.285092E-22  mag=    24.0000
   1 F= -.13613763E+04 E0= -.13613763E+04  d E =-.153848E-21  mag=    24.0000
   1 F= -.13614027E+04 E0= -.13614027E+04  d E =-.200670E-21  mag=    24.0000
   1 F= -.13614164E+04 E0= -.13614164E+04  d E =-.136692E-23  mag=    24.0000
   1 F= -.13614371E+04 E0= -.13614371E+04  d E =-.197960E-23  mag=    24.0000
   1 F= -.13613498E+04 E0= -.13613498E+04  d E =-.706097E-23  mag=    24.0000
   1 F= -.13613201E+04 E0= -.13613201E+04  d E =-.406110E-28  mag=    21.9996
   1 F= -.13613287E+04 E0= -.13613287E+04  d E =-.136133E+04  mag=    22.0000
   2 F= -.13616948E+04 E0= -.13616948E+04  d E =-.136169E+04  mag=    22.0000
   3 F= -.13617130E+04 E0= -.13617130E+04  d E =-.136171E+04  mag=    22.0000
   4 F= -.13618217E+04 E0= -.13618217E+04  d E =-.136182E+04  mag=    22.0000
   5 F= -.13618239E+04 E0= -.13618239E+04  d E =-.136182E+04  mag=    22.0000
   6 F= -.13618316E+04 E0= -.13618316E+04  d E =-.136183E+04  mag=    22.0000
   7 F= -.13618322E+04 E0= -.13618322E+04  d E =-.136183E+04  mag=    22.0000
   8 F= -.13618304E+04 E0= -.13618304E+04  d E =-.136183E+04  mag=    22.0000
   9 F= -.13618335E+04 E0= -.13618335E+04  d E =-.136183E+04  mag=    22.0000
  10 F= -.13618294E+04 E0= -.13618294E+04  d E =-.136183E+04  mag=    22.0000
  11 F= -.13618350E+04 E0= -.13618350E+04  d E =-.136183E+04  mag=    22.0000
  12 F= -.13618338E+04 E0= -.13618338E+04  d E =-.136183E+04  mag=    22.0000
  13 F= -.13618346E+04 E0= -.13618346E+04  d E =-.136183E+04  mag=    22.0000
   1 F= -.13618276E+04 E0= -.13618276E+04  d E =-.984056E-34  mag=    22.0000

       N       E                     dE             d eps       ncg     rms          rms(c)
...
DAV:   9    -0.136182696035E+04    0.40412E-02   -0.14145E-02  3296   0.681E-01    0.251E-01
DAV:  10    -0.136182777852E+04   -0.81818E-03   -0.24490E-02  3016   0.486E-01    0.257E-01
DAV:  11    -0.136182758528E+04    0.19324E-03   -0.52333E-03  2968   0.336E-01    0.155E-01
DAV:  12    -0.136182727949E+04    0.30579E-03   -0.63739E-04  1464   0.278E-01    0.821E-02
DAV:  13    -0.136182766050E+04   -0.38101E-03   -0.47299E-03  2648   0.165E-01    0.121E-01
DAV:  14    -0.136182756157E+04    0.98929E-04   -0.10649E-03  1656   0.139E-01
   1 F= -.13618276E+04 E0= -.13618276E+04  d E =-.984056E-34  mag=    22.0000

  free  energy   TOTEN  =     -1361.82756157 eV
  energy  without entropy=    -1361.82756157  energy(sigma->0) =    -1361.82756157
```

With the other k-point the same atoms gave this.

```
   1 F= -.13616539E+04 E0= -.13616539E+04  d E =-.270716E-12  mag=    22.0000
```

Among the native defects, the two relaxed states gave these values.

| State | E_defect − E_perfect (eV) | Far atoms' constant (V) | E_corr (eV) | E_f against the pure elements, at E_F = 0 (eV) |
|---|---|---|---|---|
| Cu-on-Sn antisite at −1 | 25.193 | 0.131 | 0.270 | 4.64 |
| Sn-on-Cu antisite at +1 | −22.305 | −0.113 | 0.251 | −1.23 |

The pair's cell lies −1361.8276 − (−1363.0969) = 1.269 eV from the perfect one, and its largest force ended at 0.175 eV/Å. The last 15 of those steps, a run of their own, and the second sampling of k took 77 min of wall time on 16 CPU cores. Far apart the two are cheapest at charges −1 and +1, where they cost (25.193) + (0.270) + (−22.305) + (0.251) = 3.409 eV, counting each one's difference and its correction. Two such point charges attract by 0.400 eV among their images and by 0.370 eV alone, so +0.030 eV is added to the pair's cell. Their binding energy is 3.409 − (1.299) = 2.11 ± 0.16 eV, where a positive value means that they attract. The error bar covers the k-points, the corrections and the three relaxations, and leaves out strain between images and the functional. An exchange adds and removes nothing, so the pair costs 1.30 eV under any conditions.

At the undoped crystal's Fermi level at 600 K a lone defect can take another charge. In their lowest charges there, the two cost 2.79 eV when O-rich and 3.22 eV when O-poor, so against those the neutral pair is bound by 1.49 and 1.92 eV. A charged pair wasn't tried, and could bind more.

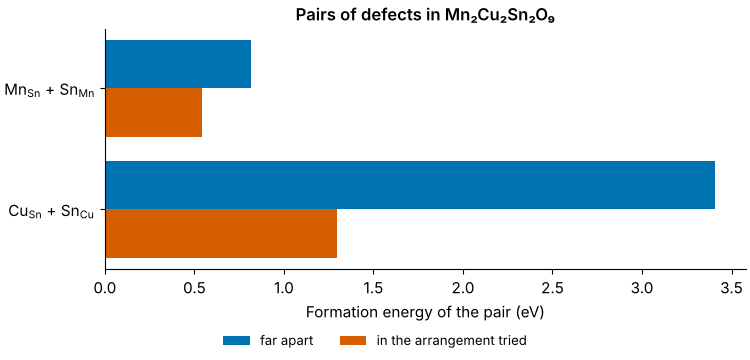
Each neutral pair's formation energy with its two defects far apart, and with the second on the nearest site of its kind to the first one's chosen site, which needn't be the closest pair in the crystal. The difference is their binding energy. A subscript is the site.

One arrangement of each pair was tried: the first defect on its chosen site, and the second on the nearest to that, which needn't be its own best. Another may bind more strongly.
